# Inelastic neutron scattering: Sr5Ge2Cl2, polymorph S11

The nominal charges in Sr5Ge2Cl2 are Sr +2, Ge -4 and Cl -1.

The phonons here are calculated in the learned interatomic potential that was used for the structure search.

A neutron that creates a phonon loses that phonon's energy, so the scattering at each momentum transfer Q maps the spectrum. For one mode of angular frequency ω and eigenvector e, the strength is |Σ b·exp(−Q·U·Q/2)·(Q·e)/√m|²·(n + 1)·ħ/(2ω). Σ runs over the primitive cell's N atoms, b is the natural element's coherent scattering length in pymatgen's table, U the atom's mean square displacement, m its mass and n the mode's occupation. The dynamical matrix is taken at Q with the atoms' positions in its phases, so e already holds the phase factor through which the atoms interfere. S(Q, E) is the sum of the strengths in an energy bin, averaged over the directions of Q, and divided by N and by the bin's width. Modes under 0.1 THz are left out.

## Polymorph S11

The phonons are the learned potential's, from a supercell of 1188 atoms. In each of 40 shells of Q, 0.25 1/Å thick, 100 vectors were drawn at random. The table gives S(Q, E) in thousandths of fm² per meV and atom, averaged over ranges of Q in 1/Å. Empty rows are skipped. Below the optical modes the scattering comes from few of the vectors, and is the least sure. Warming fills the low modes, but its thermal factor also weakens every one-phonon line, so the warm spectrum can lie under the cold one at high energies.

| Energy (meV) | 20 K, Q 0 to 2 | 20 K, Q 2 to 4 | 20 K, Q 4 to 6 | 20 K, Q 6 to 8 | 20 K, Q 8 to 10 | 300 K, Q 2 to 10 |
| --- | --- | --- | --- | --- | --- | --- |
| 0.0 to 0.7 | 0.1 | 0.0 | 0.8 | 6.8 | 16.2 | 24.5 |
| 0.7 to 1.3 | 0.2 | 8.3 | 12.7 | 21.7 | 147.2 | 188.9 |
| 1.3 to 2.0 | 2.9 | 11.2 | 65.2 | 112.4 | 167.0 | 416.1 |
| 2.0 to 2.7 | 0.9 | 17.6 | 54.4 | 82.4 | 175.3 | 306.3 |
| 2.7 to 3.4 | 4.0 | 34.5 | 119.0 | 200.6 | 319.4 | 515.4 |
| 3.4 to 4.0 | 11.1 | 97.9 | 243.0 | 401.0 | 643.2 | 844.5 |
| 4.0 to 4.7 | 16.2 | 134.8 | 331.4 | 577.0 | 848.5 | 989.1 |
| 4.7 to 5.4 | 15.2 | 127.8 | 340.5 | 526.5 | 882.6 | 880.4 |
| 5.4 to 6.0 | 12.3 | 104.4 | 267.6 | 450.4 | 683.4 | 666.6 |
| 6.0 to 6.7 | 11.8 | 95.1 | 234.8 | 401.2 | 612.7 | 550.3 |
| 6.7 to 7.4 | 13.2 | 109.1 | 279.2 | 457.8 | 732.2 | 605.2 |
| 7.4 to 8.1 | 15.7 | 125.1 | 313.6 | 565.9 | 830.0 | 676.8 |
| 8.1 to 8.7 | 14.4 | 128.6 | 301.0 | 527.9 | 842.3 | 624.4 |
| 8.7 to 9.4 | 13.1 | 101.2 | 262.4 | 470.4 | 717.3 | 505.3 |
| 9.4 to 10.1 | 11.4 | 94.1 | 245.6 | 427.0 | 629.8 | 453.8 |
| 10.1 to 10.7 | 13.3 | 106.3 | 273.2 | 512.8 | 715.5 | 509.6 |
| 10.7 to 11.4 | 14.0 | 106.3 | 272.2 | 505.2 | 743.1 | 496.2 |
| 11.4 to 12.1 | 11.3 | 99.7 | 258.4 | 432.8 | 664.5 | 441.2 |
| 12.1 to 12.8 | 8.7 | 74.5 | 193.8 | 365.1 | 497.3 | 338.9 |
| 12.8 to 13.4 | 6.8 | 63.4 | 157.5 | 301.0 | 451.4 | 294.1 |
| 13.4 to 14.1 | 8.1 | 66.3 | 174.0 | 315.7 | 467.6 | 298.1 |
| 14.1 to 14.8 | 9.6 | 63.4 | 165.0 | 307.1 | 438.5 | 283.0 |
| 14.8 to 15.4 | 10.3 | 67.6 | 171.4 | 305.8 | 461.8 | 283.8 |
| 15.4 to 16.1 | 12.0 | 77.8 | 197.3 | 357.6 | 523.0 | 313.5 |
| 16.1 to 16.8 | 14.1 | 89.0 | 235.9 | 411.6 | 600.2 | 352.2 |
| 16.8 to 17.5 | 12.6 | 77.3 | 206.5 | 359.3 | 549.9 | 304.7 |
| 17.5 to 18.1 | 10.7 | 64.1 | 175.5 | 301.0 | 440.0 | 249.8 |
| 18.1 to 18.8 | 11.9 | 68.9 | 177.7 | 319.8 | 452.2 | 256.2 |
| 18.8 to 19.5 | 10.5 | 63.9 | 157.3 | 289.0 | 388.3 | 220.3 |
| 19.5 to 20.1 | 12.7 | 72.0 | 184.7 | 335.5 | 475.0 | 248.3 |
| 20.1 to 20.8 | 11.6 | 61.8 | 157.6 | 289.0 | 398.2 | 200.2 |
| 20.8 to 21.5 | 7.7 | 42.7 | 109.8 | 208.6 | 287.8 | 138.1 |
| 21.5 to 22.2 | 10.0 | 56.2 | 140.1 | 248.7 | 350.2 | 158.4 |
| 22.2 to 22.8 | 9.2 | 54.2 | 128.6 | 230.2 | 316.6 | 139.5 |
| 22.8 to 23.5 | 7.6 | 45.4 | 110.7 | 177.8 | 265.8 | 114.9 |
| 23.5 to 24.2 | 1.5 | 7.9 | 21.9 | 51.2 | 51.2 | 25.4 |
| 24.2 to 24.8 | 1.3 | 3.8 | 8.5 | 17.6 | 22.3 | 9.8 |
| 24.8 to 25.5 | 0.4 | 1.9 | 4.4 | 15.5 | 14.9 | 6.6 |
| 25.5 to 26.2 | 0.0 | 0.2 | 4.1 | 2.3 | 2.9 | 1.9 |

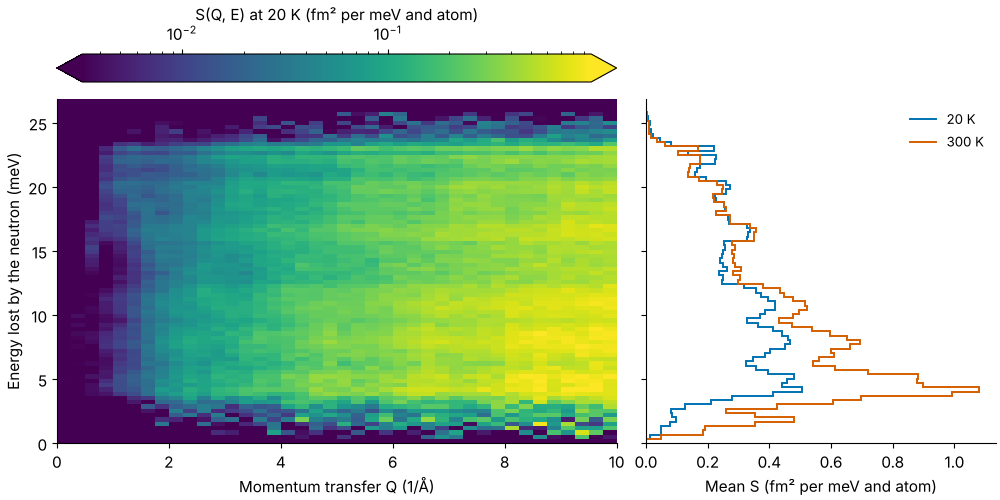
The coherent one-phonon scattering by a powder of S11 at 20 K (left, on a logarithmic scale), and its mean over Q from 2 to 10 1/Å at two temperatures (right). The speckle comes from sampling 100 vectors in each shell of Q.

These are the peaks of the mean spectrum at 20 K. A peak is a bin, 0.34 meV wide, that stands over three combined standard errors above the dip between it and any higher one. The search starts after the first bin that lies wholly above 0.1 THz, and at most the ten highest are listed.

| Energy (meV) | THz | S (fm² per meV and atom) | Standard error of S over ten batches of directions |
| --- | --- | --- | --- |
| 4.2 | 1.01 | 0.5045 | ±0.0157 |
| 7.9 | 1.91 | 0.4673 | ±0.0087 |
| 10.9 | 2.64 | 0.4183 | ±0.0089 |
| 16.6 | 4.02 | 0.3373 | ±0.0072 |
| 18.3 | 4.42 | 0.2564 | ±0.0047 |
| 20.0 | 4.83 | 0.2731 | ±0.0040 |
| 22.3 | 5.40 | 0.2280 | ±0.0060 |
| 23.0 | 5.56 | 0.2200 | ±0.0056 |

## Limits

As a test, six supercells were drawn from the harmonic phonons' own distribution of displacements, with zero-point motion. This is the rms force that the harmonic constants miss in them, as a share of the whole, at the first of 100, 300 and 600 K where it passes 40%. The test's supercell is smaller than the phonons', and has harmonic constants of its own. A large share need not shift an element's mean frequency much.

| T (K) | All atoms of S11 | Cl | Ge | Sr |
| --- | --- | --- | --- | --- |
| 300 | 37% | 54% | 21% | 35% |
| 600 | 52% | 67% | 30% | 49% |

The bars cover the sampling alone. Incoherent scattering, absorption, scattering by several phonons and the modes' widths are left out, as is which Q and E an instrument can reach. For these phonons DFT's structure of S11 was relaxed afresh in the learned potential, which changed it by −0.2% in volume and up to 0.47 Å in an atom's place. The phonons are those of the result, which can differ from the search's structure too. In S11 52% of the rms force at 600 K isn't harmonic, so its values at that temperature and above are rough. For Cl in S11 54% of the rms force isn't harmonic at 300 K, so that element's motion is rough from there. No separate long-range electric term is added to the phonons, so the splitting of longitudinal from transverse optical modes is missing at Γ and rough near it.
